# Bound pairs of defects: Ba3Sr2PbSe6O18, polymorph F1

The nominal charges in Ba3Sr2PbSe6O18 are Ba +2, Sr +2, Pb +2, Se +4 and O -2.

Defects of opposite charge attract, and two antisites that undo each other can sit side by side. So the cheapest neutral exchanges or pairs of vacancies were put in one cell and relaxed, the first on its chosen site and the second on the nearest site of its kind. A vacancy near its own interstitial wasn't tried. Such a pair may heal, but where it doesn't it can be much cheaper than the two apart. Such a cell is neutral, but its dipole still meets its images. That is taken away as for two point charges, of the size that the two have when apart, in the static permittivity, and half of it joins the error bar, taken at their nominal charges if those are larger.

The supercell of 120 atoms, the settings of VASP's r²SCAN+rVV10, the formation energy and the crystal's chemical potentials are those of the native point defects. There the perfect cell's energy was −1643.0602 eV, and HSE06's band edges gave E_v = 1.130 eV and a gap of 5.02 eV.

## The Pb-on-Sr antisite with the Sr-on-Pb antisite

The two sites are 4.32 Å apart in the perfect crystal. VASP printed this energy after each step of the relaxation, in eV, and then these last iterations.

```
   1 F= -.16427360E+04 E0= -.16427360E+04  d E =-.129261E-42
   1 F= -.16416156E+04 E0= -.16416156E+04  d E =-.164162E+04
   2 F= -.16429442E+04 E0= -.16429442E+04  d E =-.164294E+04
   3 F= -.16427979E+04 E0= -.16427979E+04  d E =-.164280E+04
   4 F= -.16430008E+04 E0= -.16430008E+04  d E =-.164300E+04
   5 F= -.16429652E+04 E0= -.16429652E+04  d E =-.164297E+04
   6 F= -.16430302E+04 E0= -.16430302E+04  d E =-.164303E+04
   7 F= -.16430102E+04 E0= -.16430102E+04  d E =-.164301E+04
   8 F= -.16430318E+04 E0= -.16430318E+04  d E =-.164303E+04
   9 F= -.16430060E+04 E0= -.16430060E+04  d E =-.164301E+04
  10 F= -.16430414E+04 E0= -.16430414E+04  d E =-.164304E+04
  11 F= -.16430264E+04 E0= -.16430264E+04  d E =-.164303E+04
  12 F= -.16430430E+04 E0= -.16430430E+04  d E =-.164304E+04
  13 F= -.16430235E+04 E0= -.16430235E+04  d E =-.164302E+04
  14 F= -.16430457E+04 E0= -.16430457E+04  d E =-.164305E+04
  15 F= -.16430229E+04 E0= -.16430229E+04  d E =-.164302E+04
  16 F= -.16430467E+04 E0= -.16430467E+04  d E =-.164305E+04
  17 F= -.16430441E+04 E0= -.16430441E+04  d E =-.164304E+04
   1 F= -.16430441E+04 E0= -.16430441E+04  d E =-.803417E-32

       N       E                     dE             d eps       ncg     rms          rms(c)
DAV:   1    -0.164304412649E+04   -0.16430E+04   -0.49420E-04   528   0.871E-02    0.277E-02
DAV:   2    -0.164304410808E+04    0.18408E-04   -0.22245E-04   456   0.414E-02    0.229E-02
DAV:   3    -0.164304409241E+04    0.15673E-04   -0.82762E-05   440   0.325E-02    0.976E-03
DAV:   4    -0.164304409663E+04   -0.42221E-05   -0.72570E-05   440   0.241E-02
   1 F= -.16430441E+04 E0= -.16430441E+04  d E =-.803417E-32

  free  energy   TOTEN  =     -1643.04409663 eV
  energy  without entropy=    -1643.04409663  energy(sigma->0) =    -1643.04409663
```

With the other k-point the same atoms gave this.

```
   1 F= -.16430421E+04 E0= -.16430421E+04  d E =-.592471E-33
```

Among the native defects, the two relaxed states gave these values.

| State | E_defect − E_perfect (eV) | Far atoms' constant (V) | E_corr (eV) | E_f against the pure elements, at E_F = 0 (eV) |
|---|---|---|---|---|
| Pb-on-Sr antisite at 0 | −36.332 | 0.000 | 0.000 | 4.73 |
| Sr-on-Pb antisite at 0 | 36.384 | 0.000 | 0.000 | −4.68 |

The pair's cell lies −1643.0441 − (−1643.0602) = 0.016 eV from the perfect one, and its largest force ended at 0.118 eV/Å. The relaxation and the second sampling of k took 22 min of wall time on 16 CPU cores. Far apart the two are cheapest at charges 0 and 0, where they cost (−36.332) + (0.000) + (36.384) + (0.000) = 0.051 eV, counting each one's difference and its correction. Their binding energy is 0.051 − (0.016) = 0.04 ± 0.03 eV, where a positive value means that they attract. The error bar covers the k-points, the corrections and the three relaxations, and leaves out strain between images and the functional. An exchange adds and removes nothing, so the pair costs 0.02 eV under any conditions.

## The Ba-on-Pb antisite with the Pb-on-Ba antisite

The two sites are 4.47 Å apart in the perfect crystal. VASP printed this energy after each step of the relaxation, in eV, and then these last iterations.

```
   1 F= -.16423834E+04 E0= -.16423834E+04  d E =-.387735E-26
   1 F= -.16427328E+04 E0= -.16427328E+04  d E =-.164273E+04
   2 F= -.16424108E+04 E0= -.16424108E+04  d E =-.164241E+04
   3 F= -.16428750E+04 E0= -.16428750E+04  d E =-.164287E+04
   4 F= -.16427134E+04 E0= -.16427134E+04  d E =-.164271E+04
   5 F= -.16429337E+04 E0= -.16429337E+04  d E =-.164293E+04
   6 F= -.16428705E+04 E0= -.16428705E+04  d E =-.164287E+04
   7 F= -.16429493E+04 E0= -.16429493E+04  d E =-.164295E+04
   8 F= -.16429457E+04 E0= -.16429457E+04  d E =-.164295E+04
   9 F= -.16429512E+04 E0= -.16429512E+04  d E =-.164295E+04
  10 F= -.16429456E+04 E0= -.16429456E+04  d E =-.164295E+04
  11 F= -.16429525E+04 E0= -.16429525E+04  d E =-.164295E+04
  12 F= -.16429418E+04 E0= -.16429418E+04  d E =-.164294E+04
  13 F= -.16429549E+04 E0= -.16429549E+04  d E =-.164295E+04
  14 F= -.16429406E+04 E0= -.16429406E+04  d E =-.164294E+04
   1 F= -.16429405E+04 E0= -.16429405E+04  d E =-.556515E-43

       N       E                     dE             d eps       ncg     rms          rms(c)
DAV:   1    -0.164294053744E+04   -0.16429E+04   -0.78034E-04   568   0.109E-01    0.352E-02
DAV:   2    -0.164294051697E+04    0.20463E-04   -0.36222E-04   464   0.541E-02    0.270E-02
DAV:   3    -0.164294049545E+04    0.21518E-04   -0.11477E-04   464   0.383E-02    0.135E-02
DAV:   4    -0.164294049504E+04    0.41868E-06   -0.99429E-05   464   0.296E-02
   1 F= -.16429405E+04 E0= -.16429405E+04  d E =-.556515E-43

  free  energy   TOTEN  =     -1642.94049504 eV
  energy  without entropy=    -1642.94049504  energy(sigma->0) =    -1642.94049504
```

With the other k-point the same atoms gave this.

```
   1 F= -.16429368E+04 E0= -.16429368E+04  d E =-.143251E-25
```

Among the native defects, the two relaxed states gave these values.

| State | E_defect − E_perfect (eV) | Far atoms' constant (V) | E_corr (eV) | E_f against the pure elements, at E_F = 0 (eV) |
|---|---|---|---|---|
| Ba-on-Pb antisite at 0 | 25.181 | 0.000 | 0.000 | −4.53 |
| Pb-on-Ba antisite at 0 | −25.058 | 0.000 | 0.000 | 4.65 |

The pair's cell lies −1642.9405 − (−1643.0602) = 0.120 eV from the perfect one, and its largest force ended at 0.234 eV/Å. The relaxation and the second sampling of k took 52 min of wall time on 16 CPU cores. Far apart the two are cheapest at charges 0 and 0, where they cost (25.181) + (0.000) + (−25.058) + (0.000) = 0.123 eV, counting each one's difference and its correction. Their binding energy is 0.123 − (0.120) = 0.00 ± 0.03 eV, where a positive value means that they attract. The error bar covers the k-points, the corrections and the three relaxations, and leaves out strain between images and the functional. An exchange adds and removes nothing, so the pair costs 0.12 eV under any conditions.

## The Ba-on-Sr antisite with the Sr-on-Ba antisite

The two sites are 4.46 Å apart in the perfect crystal. VASP printed this energy after each step of the relaxation, in eV, and then these last iterations.

```
   1 F= -.16422671E+04 E0= -.16422671E+04  d E =-.397424E-11
   1 F= -.16422947E+04 E0= -.16422947E+04  d E =-.164229E+04
   2 F= -.16421991E+04 E0= -.16421991E+04  d E =-.164220E+04
   3 F= -.16426972E+04 E0= -.16426972E+04  d E =-.164270E+04
   4 F= -.16424287E+04 E0= -.16424287E+04  d E =-.164243E+04
   5 F= -.16428554E+04 E0= -.16428554E+04  d E =-.164286E+04
   6 F= -.16426684E+04 E0= -.16426684E+04  d E =-.164267E+04
   7 F= -.16428867E+04 E0= -.16428867E+04  d E =-.164289E+04
   8 F= -.16428520E+04 E0= -.16428520E+04  d E =-.164285E+04
   9 F= -.16428977E+04 E0= -.16428977E+04  d E =-.164290E+04
  10 F= -.16428871E+04 E0= -.16428871E+04  d E =-.164289E+04
  11 F= -.16428992E+04 E0= -.16428992E+04  d E =-.164290E+04
  12 F= -.16428803E+04 E0= -.16428803E+04  d E =-.164288E+04
  13 F= -.16429017E+04 E0= -.16429017E+04  d E =-.164290E+04
  14 F= -.16428789E+04 E0= -.16428789E+04  d E =-.164288E+04
  15 F= -.16429030E+04 E0= -.16429030E+04  d E =-.164290E+04
  16 F= -.16428999E+04 E0= -.16428999E+04  d E =-.164290E+04
   1 F= -.16428999E+04 E0= -.16428999E+04  d E =-.378503E-33

       N       E                     dE             d eps       ncg     rms          rms(c)
DAV:   1    -0.164289990103E+04   -0.16429E+04   -0.46588E-04   488   0.667E-02    0.289E-02
DAV:   2    -0.164289988991E+04    0.11125E-04   -0.17310E-04   464   0.394E-02    0.204E-02
DAV:   3    -0.164289987507E+04    0.14831E-04   -0.97973E-05   456   0.324E-02    0.695E-03
DAV:   4    -0.164289987768E+04   -0.26091E-05   -0.52723E-05   440   0.208E-02
   1 F= -.16428999E+04 E0= -.16428999E+04  d E =-.378503E-33

  free  energy   TOTEN  =     -1642.89987768 eV
  energy  without entropy=    -1642.89987768  energy(sigma->0) =    -1642.89987768
```

With the other k-point the same atoms gave this.

```
   1 F= -.16428978E+04 E0= -.16428978E+04  d E =-.333471E-32
```

Among the native defects, the two relaxed states gave these values.

| State | E_defect − E_perfect (eV) | Far atoms' constant (V) | E_corr (eV) | E_f against the pure elements, at E_F = 0 (eV) |
|---|---|---|---|---|
| Ba-on-Sr antisite at 0 | −11.167 | 0.000 | 0.000 | 0.19 |
| Sr-on-Ba antisite at 0 | 11.341 | 0.000 | 0.000 | −0.02 |

The pair's cell lies −1642.8999 − (−1643.0602) = 0.160 eV from the perfect one, and its largest force ended at 0.177 eV/Å. The relaxation and the second sampling of k took 66 min of wall time on 16 CPU cores. Far apart the two are cheapest at charges 0 and 0, where they cost (−11.167) + (0.000) + (11.341) + (0.000) = 0.174 eV, counting each one's difference and its correction. Their binding energy is 0.174 − (0.160) = 0.01 ± 0.02 eV, where a positive value means that they attract. The error bar covers the k-points, the corrections and the three relaxations, and leaves out strain between images and the functional. An exchange adds and removes nothing, so the pair costs 0.16 eV under any conditions.

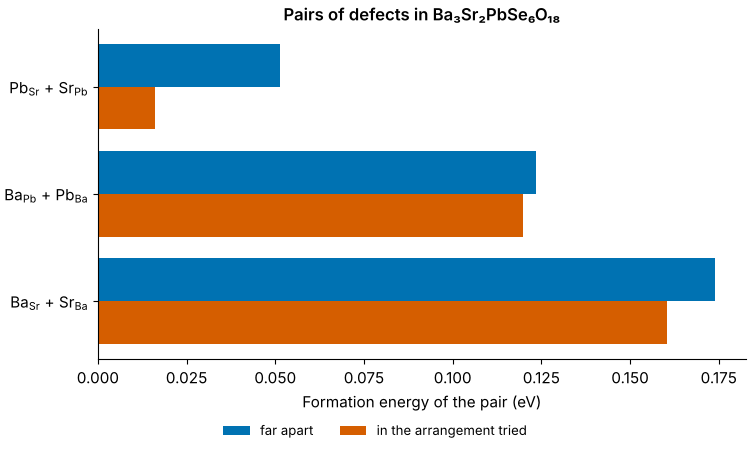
Each neutral pair's formation energy with its two defects far apart, and with the second on the nearest site of its kind to the first one's chosen site, which needn't be the closest pair in the crystal. The difference is their binding energy. A subscript is the site.

One arrangement of each pair was tried: the first defect on its chosen site, and the second on the nearest to that, which needn't be its own best. Another may bind more strongly.
